# Growing a film: the amorphous limit and substrates: KTl2Zn12Ag6Au3F36, polymorph F1-3

The nominal charges in KTl2Zn12Ag6Au3F36 are K +1, Tl +1, Zn +2, Ag +1, Au +1 and F -1.

Five copies of S1, of 120 atoms each, were melted in the learned potential at 1600 K, which is superheated and no melting point, and held there for 8 ps. Each liquid was relaxed as it stood, and also cooled from 1200 to 320 K at 27.5 K/ps and then relaxed.

To melt it, the crystal was expanded and heated in steps. The slowest element's mean square displacement in each step, as the median of the five, and then in each held liquid over its second half:
```
1200 K  2.02 Å²
1600 K  4.99 Å²
in the liquids: 7.5 3.6 3.7 11.7 1.7 Å²
```

Energies in meV/atom at 0 K. Strongest Bragg peak (S1 has 1.00; above 0.5 not counted as a glass). Share of the nominal anions bonded to another one.
```
melt  quench   E - E(S1)  V/V(S1)  Bragg peak  paired anions
   1  at once      +56.2     1.08        0.17           0.00
   2  at once      +63.7     1.13        0.14           0.00
   3  at once      +84.2     1.10        0.14           0.00
   4  at once      +69.7     1.12        0.10           0.00
   5  at once      +69.4     1.09        0.14           0.00  one element hardly moved, left out
   1  cooled       +44.8     1.08        0.16           0.00
   2  cooled       +46.7     1.09        0.14           0.00
   3  cooled       +52.2     1.07        0.14           0.00
   4  cooled       +44.4     1.07        0.14           0.00
   5  cooled       +43.9     1.07        0.14           0.00  one element hardly moved, left out
at once: 4 glasses, lowest +56.2, mean +68.5, standard deviation 11.9
cooled: 4 glasses, lowest +44.4, mean +47.0, standard deviation 3.6
```

The samples are small and were cooled in picoseconds, so a real amorphous film would lie lower, and the limit is an upper bound. The standard deviation is between melts, and leaves out the error of the potential. Only lattices were compared, with nothing calculated of the interface or of reactions at it. Matches in large cells often arise by chance.

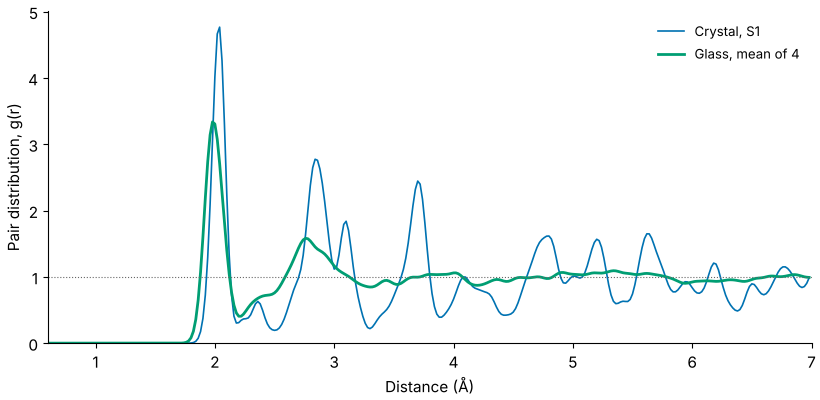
The pair distribution of all atoms in S1 and in the cooled glasses, broadened by 0.05 Å.

Each close polymorph's matches follow. Planes are indexed in the conventional cell on the first line, and a positive strain stretches the film.

```
F1-3: P1, a b c 7.419 9.109 12.890, angles 102.4 92.4 113.5, from DFT
substrate  face        film plane  cells, film:substrate  area (Å²)  film's strains (%)
Pt         (1 1 1)     (0 1 -1)                     1:15      100.2  +2.65 -2.28
Cu         (1 1 1)     (1 -1 0)                     1:21      115.3  +1.65 -0.97
MgF2       (1 1 0)     (1 0 -1)                      1:6      118.1  -0.71 -2.80
MgO        (1 1 0)     (1 0 0)                       1:9      111.5  +0.19 -2.92
substrates that match: 4 of 29
```

```
F1: P1, a b c 7.451 9.098 12.896, angles 102.4 91.8 113.7, from DFT, at this ordering's positions with shared sites taken as one
substrate  face        film plane  cells, film:substrate  area (Å²)  film's strains (%)
Pt         (1 1 1)     (0 1 0)                      1:14       93.6  +0.29 -2.86
Cu         (1 1 1)     (1 -1 0)                     1:21      115.3  +1.48 -0.92
MgO        (1 1 0)     (1 0 0)                       1:9      111.5  +0.13 -2.77
MgF2       (1 1 0)     (1 0 -1)                      1:6      118.1  -0.91 -2.99
substrates that match: 4 of 29
```

```
F2: C2/m, a b c 25.137 8.088 7.838, angles 90.0 107.6 90.0, from DFT, at this ordering's positions with shared sites taken as one
substrate  face        film plane  cells, film:substrate  area (Å²)  film's strains (%)
KTaO3      (0 0 1)     (1 0 0)                       1:4       63.4  +1.60 -1.53
LiF        (0 0 1)     (1 0 0)                       1:8       63.3  +1.48 -1.65
GaAs       (0 0 1)     (1 0 0)                       1:4       63.8  +1.93 -1.21
Ge         (0 0 1)     (1 0 0)                       1:4       63.9  +2.02 -1.13
MgAl2O4    (0 0 1)     (1 0 0)                       1:2       65.0  +2.89 -0.29
substrates that match: 8 of 29, the first 6 shown
```

```
F3: P1, a b c 7.524 9.295 12.507, angles 91.9 96.9 113.8, from DFT, at this ordering's positions with shared sites taken as one
substrate  face        film plane  cells, film:substrate  area (Å²)  film's strains (%)
BaF2       (1 1 0)     (0 1 -1)                      1:4      107.5  +0.70 -1.49
Pt         (1 1 1)     (0 1 -1)                     1:16      106.9  +1.05 -2.38
Au         (1 1 1)     (0 1 -1)                     1:15      109.3  +2.59 -1.67
substrates that match: 3 of 29
```

Those substrates' conventional cells, in Å, as relaxed in r²SCAN+rVV10:
```
Pt       Fm-3m     3.929 3.929 3.929
Cu       Fm-3m     3.561 3.561 3.561
MgF2     P4_2/mnm  4.595 4.595 3.030
MgO      Fm-3m     4.187 4.187 4.187
KTaO3    Pm-3m     3.982 3.982 3.982
LiF      Fm-3m     3.977 3.977 3.977
GaAs     F-43m     5.649 5.649 5.649
Ge       Fd-3m     5.654 5.654 5.654
MgAl2O4  Fd-3m     8.064 8.064 8.064
BaF2     Fm-3m     6.166 6.166 6.166
Au       Fm-3m     4.103 4.103 4.103
```
